# Polymorphs under pressure: V3Sn5ClO12, polymorph F1

DFT here is VASP in r²SCAN+rVV10.

The nominal charges in V3Sn5ClO12 are V +5, Sn +2, Cl -1 and O -2.

## The polymorphs of V3Sn5ClO12 under pressure

Pressure favours the denser polymorph, since its free energy rises at a rate equal to its volume. All are counted from F1, which has the lowest free energy at 300 K among those calculated in DFT, though it need not have the lowest static energy. To first order, one that lies ΔF above it and differs in volume by ΔV overtakes it at P = −ΔF/ΔV, where one GPa times one Å³ is 6.2415 meV. The static energy ΔE gives a second estimate, without vibrations or the orderings' entropy.

No new runs are needed for this. A static energy is that of the polymorph's lowest state, as it was relaxed for the ranking in r²SCAN+rVV10 without a U and with spins started parallel, with no spin–orbit coupling, and a volume is the mean over its states by their shares at 300 K. The free energies are those of the polymorphs' ranking, which adds the learned potential's harmonic vibrations and the orderings' entropy to DFT's energies. A relaxation settles a volume only roughly, so a ΔV within a chosen 0.5%, here 0.065 Å³/atom, is taken to leave the crossing unresolved.

| polymorph | volume (Å³/atom) | ΔV (Å³/atom) | ΔF at 300 K (meV/atom) | static ΔE (meV/atom) | crossing at 300 K (GPa) | static crossing (GPa) |
| --- | --- | --- | --- | --- | --- | --- |
| F1 | 13.036 | 0.000 | 0.00 | 0.00 | — | — |
| F2 | 13.269 | +0.233 | +8.91 | +9.41 | none | none |
| F3 | 14.032 | +0.996 | +18.59 | +21.19 | none | none |
| S420 | 14.115 | +1.079 | +25.90 | +27.63 | none | none |

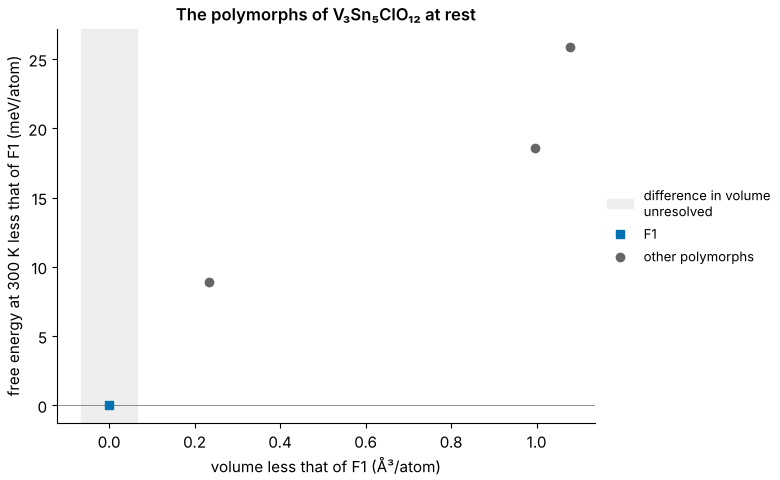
Each polymorph's free energy at 300 K against its static volume, both counted from those of F1. Pressure favours the points to the left.

First order neglects that two polymorphs may compress differently, so it holds only at a pressure that is small beside the bulk modulus. That of F1's main ordering is 117.4 GPa, and the order is followed to a fifth of it, 23.5 GPa. No polymorph that is more than 0.5% denser overtakes F1 at 300 K up to 23.5 GPa.

### How far to trust it

The thermal terms are the learned potential's and harmonic, which is poor for a polymorph with soft modes, and nothing here measures their error. The volumes are static ones at rest, so thermal expansion is left out. Only polymorphs that were calculated in DFT are compared, so a denser one that is high at rest would be missed, and so would decomposition into other compounds. The first-order comparison has no U, whose effect on that order wasn't calculated.
